# Bound pairs of defects: KRbAgSn3F9, polymorph F1

The nominal charges in KRbAgSn3F9 are K +1, Rb +1, Ag +1, Sn +2 and F -1.

Defects of opposite charge attract, and two antisites that undo each other can sit side by side. So the cheapest neutral exchanges or pairs of vacancies were put in one cell and relaxed, the first on its chosen site and the second on the nearest site of its kind. A vacancy near its own interstitial wasn't tried. Such a pair may heal, but where it doesn't it can be much cheaper than the two apart. Such a cell is neutral, but its dipole still meets its images. That is taken away as for two point charges, of the size that the two have when apart, in the static permittivity, and half of it joins the error bar, taken at their nominal charges if those are larger.

The supercell of 90 atoms, the settings of VASP's r²SCAN+rVV10, the formation energy and the crystal's chemical potentials are those of the native point defects. There the perfect cell's energy was −1057.0827 eV, and HSE06's band edges gave E_v = 0.268 eV and a gap of 3.22 eV.

## The K-on-Rb antisite with the Rb-on-K antisite

The two sites are 4.19 Å apart in the perfect crystal. VASP printed this energy after each step of the relaxation, in eV, and then these last iterations.

```
   1 F= -.10567449E+04 E0= -.10567449E+04  d E =-.381632E-32
   1 F= -.10569198E+04 E0= -.10569198E+04  d E =-.105692E+04
   2 F= -.10569533E+04 E0= -.10569533E+04  d E =-.105695E+04
   3 F= -.10569751E+04 E0= -.10569751E+04  d E =-.105698E+04
   4 F= -.10569817E+04 E0= -.10569817E+04  d E =-.105698E+04
   5 F= -.10569854E+04 E0= -.10569854E+04  d E =-.105699E+04
   6 F= -.10569877E+04 E0= -.10569877E+04  d E =-.105699E+04
   7 F= -.10569890E+04 E0= -.10569890E+04  d E =-.105699E+04
   1 F= -.10569882E+04 E0= -.10569882E+04  d E =-.513027E-24
   1 F= -.10569899E+04 E0= -.10569899E+04  d E =-.107430E-23

       N       E                     dE             d eps       ncg     rms          rms(c)
...
DAV:   7    -0.105699206963E+04    0.11202E-02   -0.68683E-03   864   0.244E-01    0.360E-01
DAV:   8    -0.105699047371E+04    0.15959E-02   -0.44149E-03   720   0.193E-01    0.189E-01
DAV:   9    -0.105699057052E+04   -0.96812E-04   -0.19175E-02   840   0.455E-01    0.221E-01
DAV:  10    -0.105699002732E+04    0.54321E-03   -0.42458E-03   856   0.201E-01    0.164E-01
DAV:  11    -0.105698991728E+04    0.11003E-03   -0.24381E-03   744   0.102E-01    0.574E-02
DAV:  12    -0.105698993332E+04   -0.16040E-04   -0.10478E-04   432   0.414E-02
   1 F= -.10569899E+04 E0= -.10569899E+04  d E =-.107430E-23

  free  energy   TOTEN  =     -1056.98993332 eV
  energy  without entropy=    -1056.98993332  energy(sigma->0) =    -1056.98993332
```

With the other k-point the same atoms gave this.

```
   1 F= -.10570143E+04 E0= -.10570143E+04  d E =-.357087E-32
```

Among the native defects, the two relaxed states gave these values.

| State | E_defect − E_perfect (eV) | Far atoms' constant (V) | E_corr (eV) | E_f against the pure elements, at E_F = 0 (eV) |
|---|---|---|---|---|
| K-on-Rb antisite at 0 | 7.856 | 0.000 | 0.000 | −0.07 |
| Rb-on-K antisite at 0 | −7.752 | 0.000 | 0.000 | 0.18 |

The pair's cell lies −1056.9899 − (−1057.0827) = 0.093 eV from the perfect one, and its largest force ended at 0.023 eV/Å. The relaxation and the second sampling of k took 22 min of wall time on 16 CPU cores. Far apart the two are cheapest at charges 0 and 0, where they cost (7.856) + (0.000) + (−7.752) + (0.000) = 0.104 eV, counting each one's difference and its correction. Their binding energy is 0.104 − (0.093) = 0.01 ± 0.01 eV, where a positive value means that they attract. The error bar covers the k-points, the corrections and the three relaxations, and leaves out strain between images and the functional. An exchange adds and removes nothing, so the pair costs 0.09 eV under any conditions.

## The Ag vacancy with the F vacancy

The two sites are 2.75 Å apart in the perfect crystal. VASP printed this energy after each step of the relaxation, in eV, and then these last iterations.

```
   1 F= -.10286519E+04 E0= -.10286519E+04  d E =-.329781E-27
   1 F= -.10290098E+04 E0= -.10290098E+04  d E =-.102901E+04
   2 F= -.10294505E+04 E0= -.10294505E+04  d E =-.102945E+04
   3 F= -.10295176E+04 E0= -.10295176E+04  d E =-.102952E+04
   4 F= -.10295879E+04 E0= -.10295879E+04  d E =-.102959E+04
   5 F= -.10296287E+04 E0= -.10296287E+04  d E =-.102963E+04
   6 F= -.10296509E+04 E0= -.10296509E+04  d E =-.102965E+04
   7 F= -.10296634E+04 E0= -.10296634E+04  d E =-.102966E+04
   8 F= -.10296723E+04 E0= -.10296723E+04  d E =-.102967E+04
   9 F= -.10296802E+04 E0= -.10296802E+04  d E =-.102968E+04
  10 F= -.10296871E+04 E0= -.10296871E+04  d E =-.102969E+04
  11 F= -.10296910E+04 E0= -.10296910E+04  d E =-.102969E+04
  12 F= -.10296944E+04 E0= -.10296944E+04  d E =-.102969E+04
  13 F= -.10296976E+04 E0= -.10296976E+04  d E =-.102970E+04
  14 F= -.10297010E+04 E0= -.10297010E+04  d E =-.102970E+04
  15 F= -.10297036E+04 E0= -.10297036E+04  d E =-.102970E+04
  16 F= -.10297076E+04 E0= -.10297076E+04  d E =-.102971E+04
  17 F= -.10297114E+04 E0= -.10297114E+04  d E =-.102971E+04
  18 F= -.10297187E+04 E0= -.10297187E+04  d E =-.102972E+04
  19 F= -.10297193E+04 E0= -.10297193E+04  d E =-.102972E+04
  20 F= -.10297195E+04 E0= -.10297195E+04  d E =-.102972E+04
  21 F= -.10297093E+04 E0= -.10297093E+04  d E =-.102971E+04
  22 F= -.10297455E+04 E0= -.10297455E+04  d E =-.102975E+04
  23 F= -.10297523E+04 E0= -.10297523E+04  d E =-.102975E+04
  24 F= -.10297606E+04 E0= -.10297606E+04  d E =-.102976E+04
  25 F= -.10297643E+04 E0= -.10297643E+04  d E =-.102976E+04
  26 F= -.10297670E+04 E0= -.10297670E+04  d E =-.102977E+04
  27 F= -.10297710E+04 E0= -.10297710E+04  d E =-.102977E+04
   1 F= -.10297739E+04 E0= -.10297739E+04  d E =-.348212E-12
   1 F= -.10297727E+04 E0= -.10297727E+04  d E =-.126124E-38

       N       E                     dE             d eps       ncg     rms          rms(c)
...
DAV:   7    -0.102977347171E+04    0.90954E-03   -0.65741E-03   856   0.240E-01    0.263E-01
DAV:   8    -0.102977287187E+04    0.59984E-03   -0.97958E-03   984   0.477E-01    0.134E-01
DAV:   9    -0.102977331506E+04   -0.44319E-03   -0.59920E-03   872   0.207E-01    0.204E-01
DAV:  10    -0.102977295585E+04    0.35921E-03   -0.93376E-04   776   0.979E-02    0.154E-01
DAV:  11    -0.102977261916E+04    0.33669E-03   -0.20592E-03   720   0.122E-01    0.447E-02
DAV:  12    -0.102977270333E+04   -0.84169E-04   -0.12656E-03   720   0.959E-02
   1 F= -.10297727E+04 E0= -.10297727E+04  d E =-.126124E-38

  free  energy   TOTEN  =     -1029.77270333 eV
  energy  without entropy=    -1029.77270333  energy(sigma->0) =    -1029.77270333
```

With the other k-point the same atoms gave this.

```
   1 F= -.10297872E+04 E0= -.10297872E+04  d E =-.388047E-11
```

Among the native defects, the two relaxed states gave these values.

| State | E_defect − E_perfect (eV) | Far atoms' constant (V) | E_corr (eV) | E_f against the pure elements, at E_F = 0 (eV) |
|---|---|---|---|---|
| Ag vacancy at −1 | 22.522 | 0.126 | 0.295 | 1.51 |
| F vacancy at +1 | 4.503 | 0.041 | 0.127 | 2.04 |

The pair's cell lies −1029.7727 − (−1057.0827) = 27.310 eV from the perfect one, and its largest force ended at 0.047 eV/Å. The relaxation and the second sampling of k took 53 min of wall time on 16 CPU cores. Far apart the two are cheapest at charges −1 and +1, where they cost (22.522) + (0.295) + (4.503) + (0.127) = 27.447 eV, counting each one's difference and its correction. Two such point charges attract by 0.470 eV among their images and by 0.448 eV alone, so +0.022 eV is added to the pair's cell. Their binding energy is 27.447 − (27.332) = 0.12 ± 0.09 eV, where a positive value means that they attract. The error bar covers the k-points, the corrections and the three relaxations, and leaves out strain between images and the functional. With the removed atoms returned to their reservoirs, the pair costs 0.13 eV when F-rich and −0.03 eV when F-poor.

## The F vacancy with the Rb vacancy

The two sites are 3.06 Å apart in the perfect crystal. VASP printed this energy after each step of the relaxation, in eV, and then these last iterations.

```
   1 F= -.10322029E+04 E0= -.10322029E+04  d E =-.864505E-28
   1 F= -.10326755E+04 E0= -.10326755E+04  d E =-.103268E+04
   2 F= -.10330437E+04 E0= -.10330437E+04  d E =-.103304E+04
   3 F= -.10331074E+04 E0= -.10331074E+04  d E =-.103311E+04
   4 F= -.10331805E+04 E0= -.10331805E+04  d E =-.103318E+04
   5 F= -.10332024E+04 E0= -.10332024E+04  d E =-.103320E+04
   6 F= -.10332190E+04 E0= -.10332190E+04  d E =-.103322E+04
   7 F= -.10332271E+04 E0= -.10332271E+04  d E =-.103323E+04
   8 F= -.10332324E+04 E0= -.10332324E+04  d E =-.103323E+04
   9 F= -.10332338E+04 E0= -.10332338E+04  d E =-.103323E+04
  10 F= -.10332356E+04 E0= -.10332356E+04  d E =-.103324E+04
  11 F= -.10332366E+04 E0= -.10332366E+04  d E =-.103324E+04
  12 F= -.10332372E+04 E0= -.10332372E+04  d E =-.103324E+04
  13 F= -.10332376E+04 E0= -.10332376E+04  d E =-.103324E+04
   1 F= -.10332379E+04 E0= -.10332379E+04  d E =-.653560E-21

       N       E                     dE             d eps       ncg     rms          rms(c)
...
DAV:   2    -0.103325120143E+04    0.16485E-01   -0.14050E-01   856   0.962E-01    0.724E-01
DAV:   3    -0.103323829830E+04    0.12903E-01   -0.23008E-02  1000   0.586E-01    0.297E-01
DAV:   4    -0.103323794432E+04    0.35398E-03   -0.22817E-02   952   0.421E-01    0.165E-01
DAV:   5    -0.103323786260E+04    0.81719E-04   -0.37898E-03   864   0.190E-01    0.127E-01
DAV:   6    -0.103323794650E+04   -0.83899E-04   -0.37925E-03   744   0.185E-01    0.936E-02
DAV:   7    -0.103323793068E+04    0.15822E-04   -0.47219E-04   504   0.812E-02
   1 F= -.10332379E+04 E0= -.10332379E+04  d E =-.653560E-21

  free  energy   TOTEN  =     -1033.23793068 eV
  energy  without entropy=    -1033.23793068  energy(sigma->0) =    -1033.23793068
```

With the other k-point the same atoms gave this.

```
   1 F= -.10332592E+04 E0= -.10332592E+04  d E =-.350541E-18
```

Among the native defects, the two relaxed states gave these values.

| State | E_defect − E_perfect (eV) | Far atoms' constant (V) | E_corr (eV) | E_f against the pure elements, at E_F = 0 (eV) |
|---|---|---|---|---|
| F vacancy at +1 | 4.503 | 0.041 | 0.127 | 2.04 |
| Rb vacancy at −1 | 19.374 | 0.065 | 0.234 | 5.70 |

The pair's cell lies −1033.2379 − (−1057.0827) = 23.845 eV from the perfect one, and its largest force ended at 0.027 eV/Å. The relaxation and the second sampling of k took 41 min of wall time on 16 CPU cores. Far apart the two are cheapest at charges +1 and −1, where they cost (4.503) + (0.127) + (19.374) + (0.234) = 24.238 eV, counting each one's difference and its correction. Two such point charges attract by 0.420 eV among their images and by 0.397 eV alone, so +0.023 eV is added to the pair's cell. Their binding energy is 24.238 − (23.868) = 0.37 ± 0.10 eV, where a positive value means that they attract. The error bar covers the k-points, the corrections and the three relaxations, and leaves out strain between images and the functional. With the removed atoms returned to their reservoirs, the pair costs 1.03 eV when F-rich and 1.19 eV when F-poor.

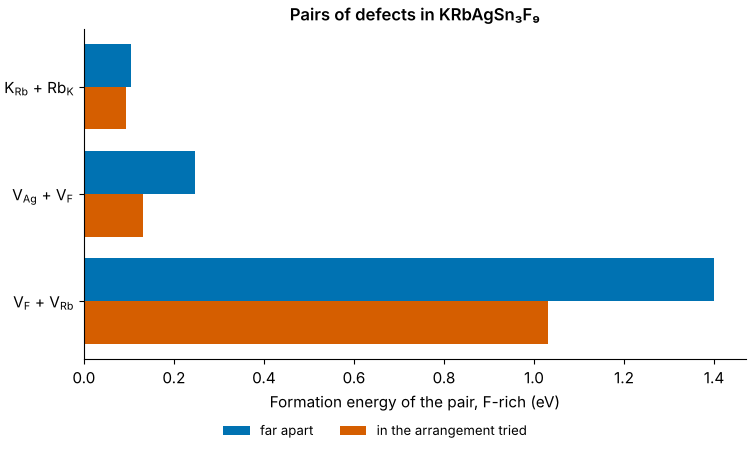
Each neutral pair's formation energy with its two defects far apart, and with the second on the nearest site of its kind to the first one's chosen site, which needn't be the closest pair in the crystal. The difference is their binding energy. A subscript is the site. The condition matters only to a pair of vacancies.

One arrangement of each pair was tried: the first defect on its chosen site, and the second on the nearest to that, which needn't be its own best. Another may bind more strongly.
